# The vibrations of MnSnN6O18

The nominal charges in MnSnN6O18 are Mn +4, Sn +2, N +5 and O -2. These are the harmonic vibrations of its low states, in a learned interatomic potential.

## S1, at 0.0 meV/atom

Harmonic phonons, in a supercell of 78 atoms: the mean frequency is 17.20 THz and the highest 49.79 THz.
This small supercell only interpolates most wave vectors, so imaginary modes in it are weak evidence of instability. They came out at q = (0, 0, 0.5), 0.70i THz; q = (0, 0.5, 0.5), 0.70i THz; q = (0, 0.5, 0), 0.70i THz; q = (0.5, 0, 0), 0.37i THz.
On the mesh, 0.6% of the modes came out below 0.3i THz. Imaginary modes count as real in what follows.
The zero-point energy is 106.8 meV/atom. The vibrational free energy is 76.6 meV/atom at 300 K and -114.7 at 900 K, with entropies of 2.29 and 4.82 k per atom.

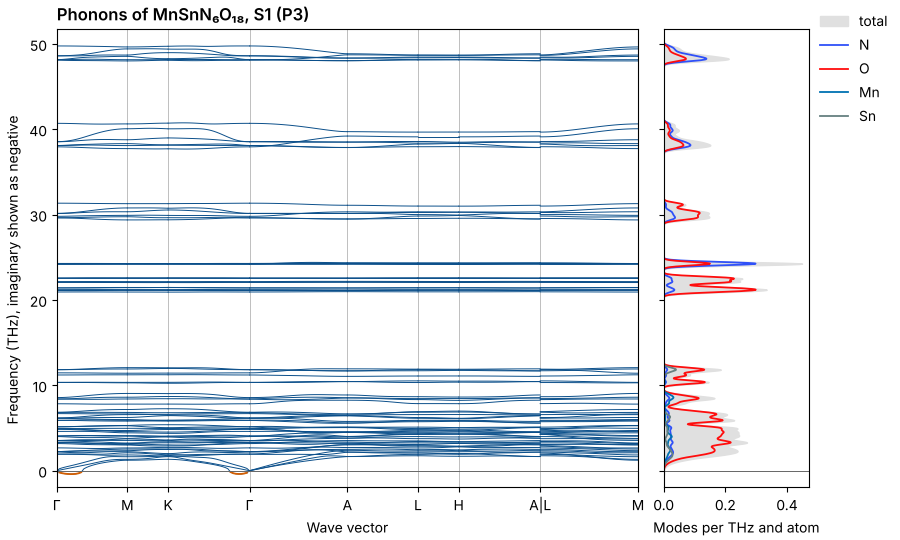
The phonon dispersion of S1, the lowest state, and its density of states by element, from finite displacements in a supercell of 832 atoms in the learned potential, with no splitting of longitudinal and transverse optical modes at Γ. A branch dips to 0.40i THz, but only where it is interpolated: at the wave vectors that the supercell holds, none is imaginary. The search's smaller supercell had given 0.70i THz at q = (0, 0, 0.5), which this one doesn't bear out. The top tenth of the frequency range, which ends near 49.8 THz, is 66% N and 34% O by kinetic energy, and the lowest 15% of the modes are 69% O.

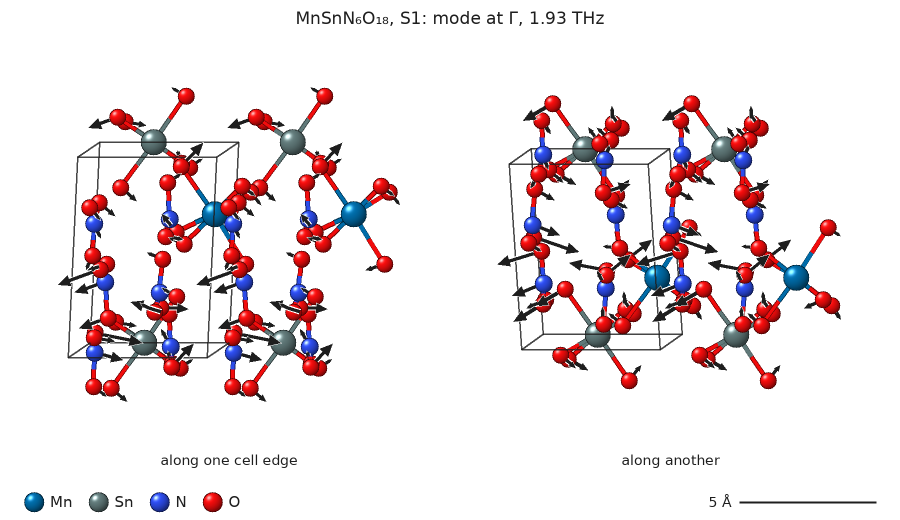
The lowest optical mode at Γ, in S1: 1.93 THz (65 cm⁻¹). By kinetic energy it is 83% O and 14% N. The arrows give the atoms' displacements, much enlarged and seen along two edges of the cell. Those under 15% of the largest are left out.

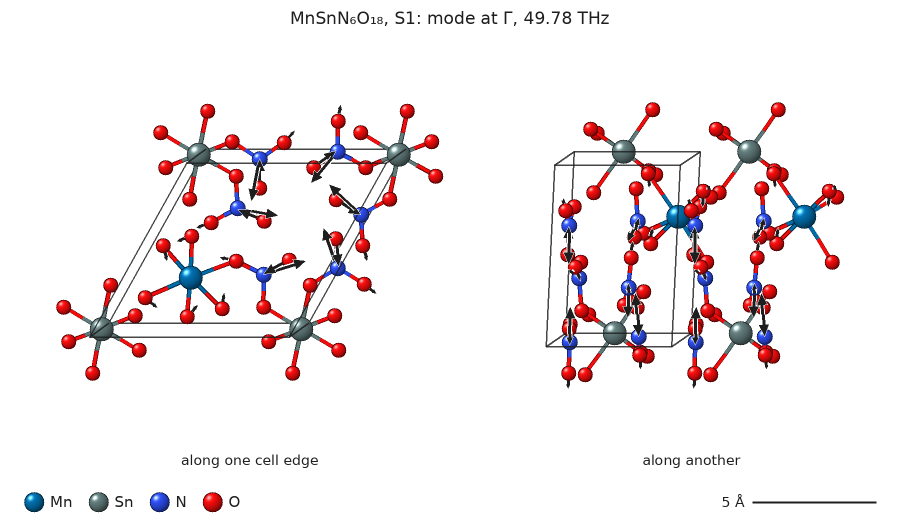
The highest mode at Γ, in S1: 49.78 THz (1660 cm⁻¹). By kinetic energy it is 67% N and 33% O. The arrows give the atoms' displacements, much enlarged and seen along two edges of the cell. Those under 15% of the largest are left out.

## S2, at +2.1 meV/atom

Harmonic phonons, in a supercell of 52 atoms: the mean frequency is 17.13 THz and the highest 48.94 THz.
This small supercell only interpolates most wave vectors, so imaginary modes in it are weak evidence of instability. They came out at q = (0, 0.5, 0), 2.19i THz; q = (0, 0.5, 0.5), 1.95i THz; q = (0.5, 0.5, 0), 1.34i THz; q = (0.5, 0, 0.5), 1.14i THz.
On the mesh, 0.9% of the modes came out below 0.3i THz. Imaginary modes count as real in what follows.
The zero-point energy is 106.4 meV/atom. The vibrational free energy is 73.2 meV/atom at 300 K and -125.7 at 900 K, with entropies of 2.44 and 4.96 k per atom.

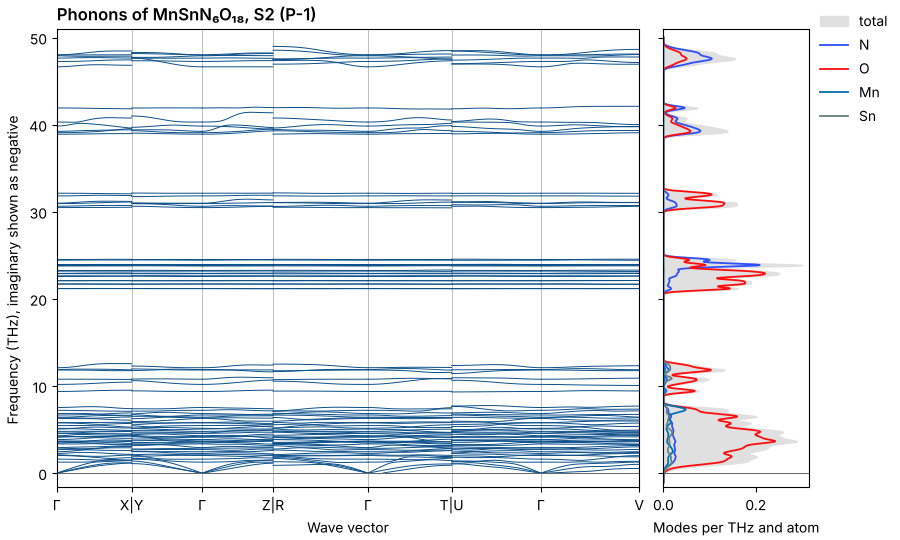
The phonon dispersion of S2, at +2.1 meV/atom, and its density of states by element, from finite displacements in a supercell of 832 atoms in the learned potential, with no splitting of longitudinal and transverse optical modes at Γ. No branch is imaginary by more than 0.1i THz. The search's smaller supercell had given 2.19i THz at q = (0, 0.5, 0), which this one doesn't bear out. The top tenth of the frequency range, which ends near 49.1 THz, is 68% N and 32% O by kinetic energy, and the lowest 15% of the modes are 72% O.

## S3, at +2.3 meV/atom

Harmonic phonons, in a supercell of 78 atoms: the mean frequency is 17.11 THz and the highest 48.75 THz.
This small supercell only interpolates most wave vectors, so imaginary modes in it are weak evidence of instability. They came out at q = (0, 0.5, 0), 2.37i THz; q = (0, 0.5, 0.5), 1.98i THz; q = (0.5, 0, 0), 1.77i THz; q = (0.5, 0.5, 0), 1.46i THz.
On the mesh, 1.7% of the modes came out below 0.3i THz. Imaginary modes count as real in what follows.
The zero-point energy is 106.4 meV/atom. The vibrational free energy is 73.6 meV/atom at 300 K and -124.4 at 900 K, with entropies of 2.42 and 4.94 k per atom.

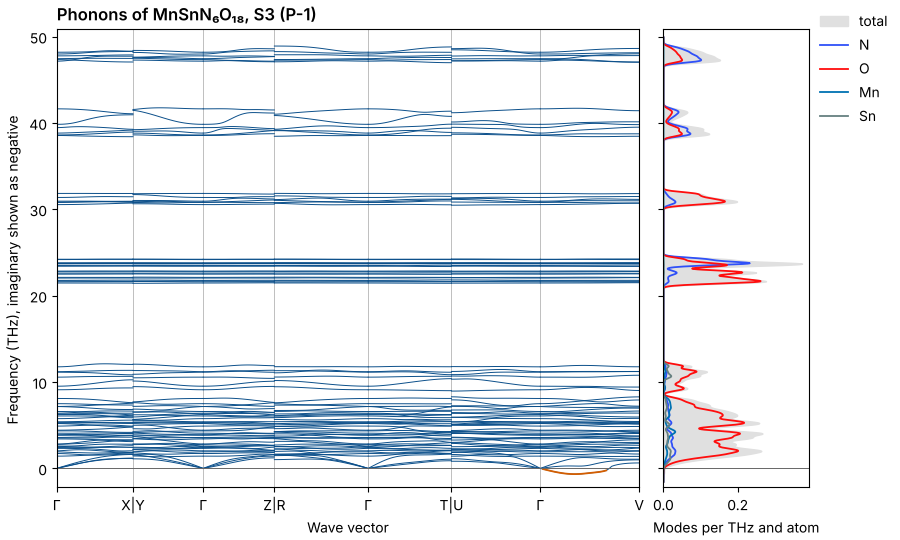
The phonon dispersion of S3, at +2.3 meV/atom, and its density of states by element, from finite displacements in a supercell of 832 atoms in the learned potential, with no splitting of longitudinal and transverse optical modes at Γ. A branch dips to 0.66i THz, but only where it is interpolated: at the wave vectors that the supercell holds, none is imaginary. The search's smaller supercell had given 2.37i THz at q = (0, 0.5, 0), which this one doesn't bear out. The top tenth of the frequency range, which ends near 48.9 THz, is 67% N and 33% O by kinetic energy, and the lowest 15% of the modes are 74% O.
